# Raman spectra of a single crystal: EuAs3W3O18, polymorph S1

The nominal charges in EuAs3W3O18 are Eu +3, As +5, W +6 and O -2.

The modes are from r²SCAN+rVV10 with a Hubbard U of 3.07 eV on Eu, and the response to a field from HSE06, in our DFT code. The log of the vibrations tells of the spins and the U.

A single crystal shows a mode's Raman tensor entry by entry. With the laser polarised along i and the analyser along j, a line's area goes as the square of the entry ij, summed over a degenerate mode's partners, times (ν₀ − ν)⁴ (n + 1)/ν, as in a powder. So turning the crystal sorts the lines by symmetry. The tensors are those calculated for the Raman spectrum, in the Cartesian axes of the relaxed cell, and are printed in its log.

The largest area is that of the mode at 858 cm⁻¹ (A′) in the geometry yy, where the squared entry is 33.2112 Å⁴/amu. With that as 100, at 532 nm and 300 K, the areas are:

| cm⁻¹ | Symmetry | xx | yy | zz | yz | xz | xy |
| --- | --- | --- | --- | --- | --- | --- | --- |
| 39.0 | A′ | 0.4 | 0.3 | 4.2 | 0.0 | 0.3 | 0.0 |
| 44.6 | A″ | 0.0 | 0.0 | 0.0 | 0.1 | 0.0 | 0.4 |
| 60.0 | A″ | 0.0 | 0.0 | 0.0 | 1.2 | 0.0 | 0.2 |
| 64.2 | A′ | 8.6 | 6.7 | 2.7 | 0.0 | 3.4 | 0.0 |
| 68.3 | A″ | 0.0 | 0.0 | 0.0 | 0.2 | 0.0 | 3.7 |
| 76.4 | A″ | 0.0 | 0.0 | 0.0 | 0.2 | 0.0 | 1.5 |
| 76.7 | A′ | 0.0 | 0.1 | 0.0 | 0.0 | 0.2 | 0.0 |
| 78.7 | A″ | 0.0 | 0.0 | 0.0 | 0.0 | 0.0 | 1.3 |
| 79.7 | A′ | 4.2 | 0.1 | 0.1 | 0.0 | 0.3 | 0.0 |
| 85.3 | A′ | 0.0 | 0.1 | 3.7 | 0.0 | 1.6 | 0.0 |
| 86.2 | A″ | 0.0 | 0.0 | 0.0 | 0.0 | 0.0 | 1.2 |
| 87.8 | A′ | 0.3 | 1.6 | 0.4 | 0.0 | 0.0 | 0.0 |
| 93.6 | A″ | 0.0 | 0.0 | 0.0 | 0.2 | 0.0 | 0.2 |
| 95.4 | A′ | 3.9 | 5.5 | 0.2 | 0.0 | 1.2 | 0.0 |
| 99.2 | A″ | 0.0 | 0.0 | 0.0 | 0.2 | 0.0 | 0.5 |
| 107.7 | A′ | 1.8 | 7.7 | 1.2 | 0.0 | 5.9 | 0.0 |
| 111.6 | A″ | 0.0 | 0.0 | 0.0 | 1.3 | 0.0 | 2.4 |
| 118.4 | A′ | 26.0 | 3.2 | 4.1 | 0.0 | 0.2 | 0.0 |
| 119.5 | A″ | 0.0 | 0.0 | 0.0 | 0.1 | 0.0 | 0.1 |
| 123.8 | A″ | 0.0 | 0.0 | 0.0 | 0.5 | 0.0 | 0.0 |
| 126.5 | A′ | 2.0 | 0.9 | 0.5 | 0.0 | 2.3 | 0.0 |
| 126.7 | A″ | 0.0 | 0.0 | 0.0 | 0.1 | 0.0 | 1.1 |
| 135.7 | A′ | 2.6 | 28.5 | 4.5 | 0.0 | 3.7 | 0.0 |
| 137.1 | A″ | 0.0 | 0.0 | 0.0 | 0.0 | 0.0 | 0.8 |
| 139.4 | A′ | 2.0 | 4.0 | 14.9 | 0.0 | 0.0 | 0.0 |
| 149.2 | A″ | 0.0 | 0.0 | 0.0 | 1.0 | 0.0 | 1.5 |
| 150.4 | A′ | 19.8 | 0.8 | 8.2 | 0.0 | 1.1 | 0.0 |
| 152.3 | A″ | 0.0 | 0.0 | 0.0 | 0.0 | 0.0 | 0.2 |
| 152.7 | A′ | 0.2 | 0.0 | 0.0 | 0.0 | 0.2 | 0.0 |
| 161.6 | A′ | 0.0 | 0.8 | 0.4 | 0.0 | 0.5 | 0.0 |
| 162.5 | A′ | 7.0 | 2.9 | 0.0 | 0.0 | 2.9 | 0.0 |
| 163.6 | A″ | 0.0 | 0.0 | 0.0 | 2.6 | 0.0 | 0.0 |
| 165.8 | A″ | 0.0 | 0.0 | 0.0 | 0.0 | 0.0 | 0.2 |
| 175.5 | A″ | 0.0 | 0.0 | 0.0 | 0.1 | 0.0 | 0.8 |
| 177.8 | A′ | 0.1 | 7.6 | 2.4 | 0.0 | 2.4 | 0.0 |
| 179.3 | A″ | 0.0 | 0.0 | 0.0 | 0.1 | 0.0 | 2.0 |
| 185.2 | A′ | 3.5 | 1.4 | 0.6 | 0.0 | 0.4 | 0.0 |
| 189.1 | A″ | 0.0 | 0.0 | 0.0 | 0.4 | 0.0 | 0.5 |
| 190.8 | A′ | 0.6 | 3.1 | 2.7 | 0.0 | 0.0 | 0.0 |
| 206.1 | A′ | 0.6 | 2.1 | 3.3 | 0.0 | 0.1 | 0.0 |
| 206.3 | A″ | 0.0 | 0.0 | 0.0 | 5.3 | 0.0 | 3.9 |
| 211.2 | A′ | 0.0 | 0.1 | 2.6 | 0.0 | 0.2 | 0.0 |
| 218.3 | A″ | 0.0 | 0.0 | 0.0 | 0.1 | 0.0 | 1.1 |
| 220.3 | A′ | 0.4 | 4.3 | 1.1 | 0.0 | 0.0 | 0.0 |
| 224.2 | A″ | 0.0 | 0.0 | 0.0 | 0.5 | 0.0 | 1.7 |
| 226.7 | A″ | 0.0 | 0.0 | 0.0 | 2.2 | 0.0 | 9.9 |
| 227.3 | A′ | 2.0 | 1.1 | 0.9 | 0.0 | 0.4 | 0.0 |
| 231.8 | A′ | 0.0 | 2.2 | 0.8 | 0.0 | 1.1 | 0.0 |
| 233.4 | A″ | 0.0 | 0.0 | 0.0 | 3.1 | 0.0 | 15.9 |
| 237.3 | A′ | 3.8 | 1.6 | 0.3 | 0.0 | 1.1 | 0.0 |
| 239.0 | A″ | 0.0 | 0.0 | 0.0 | 8.8 | 0.0 | 0.0 |
| 244.4 | A′ | 0.0 | 0.0 | 0.0 | 0.0 | 1.0 | 0.0 |
| 244.7 | A″ | 0.0 | 0.0 | 0.0 | 3.4 | 0.0 | 8.6 |
| 255.3 | A′ | 0.3 | 7.0 | 1.1 | 0.0 | 0.0 | 0.0 |
| 256.0 | A″ | 0.0 | 0.0 | 0.0 | 1.2 | 0.0 | 6.4 |
| 258.3 | A′ | 0.0 | 0.0 | 1.4 | 0.0 | 0.6 | 0.0 |
| 259.9 | A″ | 0.0 | 0.0 | 0.0 | 12.4 | 0.0 | 5.1 |
| 266.1 | A′ | 6.9 | 0.0 | 0.6 | 0.0 | 0.2 | 0.0 |
| 272.5 | A″ | 0.0 | 0.0 | 0.0 | 3.3 | 0.0 | 0.3 |
| 274.1 | A′ | 0.9 | 0.6 | 1.1 | 0.0 | 2.0 | 0.0 |
| 280.2 | A″ | 0.0 | 0.0 | 0.0 | 10.8 | 0.0 | 0.4 |
| 284.3 | A′ | 0.3 | 0.5 | 1.0 | 0.0 | 0.2 | 0.0 |
| 285.9 | A″ | 0.0 | 0.0 | 0.0 | 0.0 | 0.0 | 9.3 |
| 289.7 | A″ | 0.0 | 0.0 | 0.0 | 0.4 | 0.0 | 0.1 |
| 290.8 | A′ | 0.2 | 2.3 | 1.2 | 0.0 | 0.3 | 0.0 |
| 299.5 | A′ | 15.9 | 7.3 | 4.8 | 0.0 | 0.4 | 0.0 |
| 302.2 | A″ | 0.0 | 0.0 | 0.0 | 4.9 | 0.0 | 1.2 |
| 310.7 | A′ | 4.4 | 0.3 | 0.1 | 0.0 | 0.0 | 0.0 |
| 318.1 | A″ | 0.0 | 0.0 | 0.0 | 10.3 | 0.0 | 1.4 |
| 320.7 | A′ | 0.5 | 2.5 | 0.0 | 0.0 | 1.6 | 0.0 |
| 332.3 | A″ | 0.0 | 0.0 | 0.0 | 0.0 | 0.0 | 1.9 |
| 333.4 | A′ | 2.4 | 0.9 | 35.4 | 0.0 | 3.6 | 0.0 |
| 338.1 | A″ | 0.0 | 0.0 | 0.0 | 0.1 | 0.0 | 0.6 |
| 340.9 | A′ | 0.0 | 0.2 | 2.8 | 0.0 | 0.1 | 0.0 |
| 342.8 | A″ | 0.0 | 0.0 | 0.0 | 1.1 | 0.0 | 0.4 |
| 351.0 | A′ | 0.1 | 0.3 | 0.1 | 0.0 | 0.7 | 0.0 |
| 351.0 | A″ | 0.0 | 0.0 | 0.0 | 3.7 | 0.0 | 0.1 |
| 355.8 | A′ | 25.6 | 3.5 | 0.0 | 0.0 | 0.0 | 0.0 |
| 358.3 | A″ | 0.0 | 0.0 | 0.0 | 5.1 | 0.0 | 5.9 |
| 360.0 | A′ | 0.0 | 0.1 | 0.0 | 0.0 | 3.1 | 0.0 |
| 367.3 | A″ | 0.0 | 0.0 | 0.0 | 0.7 | 0.0 | 0.9 |
| 369.2 | A″ | 0.0 | 0.0 | 0.0 | 0.0 | 0.0 | 2.6 |
| 372.4 | A′ | 9.4 | 4.3 | 13.6 | 0.0 | 0.0 | 0.0 |
| 380.8 | A′ | 4.8 | 8.9 | 7.3 | 0.0 | 0.4 | 0.0 |
| 382.5 | A″ | 0.0 | 0.0 | 0.0 | 0.1 | 0.0 | 0.7 |
| 384.6 | A″ | 0.0 | 0.0 | 0.0 | 0.1 | 0.0 | 0.1 |
| 389.5 | A′ | 1.1 | 6.7 | 0.2 | 0.0 | 2.6 | 0.0 |
| 391.7 | A′ | 1.4 | 11.4 | 0.2 | 0.0 | 3.6 | 0.0 |
| 391.9 | A″ | 0.0 | 0.0 | 0.0 | 0.1 | 0.0 | 1.6 |
| 397.9 | A″ | 0.0 | 0.0 | 0.0 | 0.6 | 0.0 | 0.3 |
| 401.0 | A′ | 0.0 | 0.0 | 2.0 | 0.0 | 0.0 | 0.0 |
| 401.9 | A′ | 11.0 | 4.7 | 0.0 | 0.0 | 4.8 | 0.0 |
| 405.1 | A″ | 0.0 | 0.0 | 0.0 | 0.9 | 0.0 | 2.8 |
| 409.2 | A′ | 3.8 | 5.9 | 10.8 | 0.0 | 0.0 | 0.0 |
| 419.1 | A″ | 0.0 | 0.0 | 0.0 | 4.8 | 0.0 | 0.0 |
| 425.9 | A′ | 0.2 | 2.5 | 0.2 | 0.0 | 3.7 | 0.0 |
| 427.8 | A″ | 0.0 | 0.0 | 0.0 | 0.5 | 0.0 | 0.2 |
| 439.3 | A′ | 6.9 | 7.1 | 0.7 | 0.0 | 2.7 | 0.0 |
| 442.3 | A″ | 0.0 | 0.0 | 0.0 | 2.0 | 0.0 | 0.0 |
| 456.0 | A′ | 3.2 | 7.1 | 0.1 | 0.0 | 1.1 | 0.0 |
| 456.9 | A″ | 0.0 | 0.0 | 0.0 | 0.0 | 0.0 | 0.0 |
| 492.3 | A′ | 2.1 | 7.1 | 2.8 | 0.0 | 1.3 | 0.0 |
| 494.1 | A″ | 0.0 | 0.0 | 0.0 | 0.1 | 0.0 | 1.9 |
| 504.3 | A″ | 0.0 | 0.0 | 0.0 | 0.7 | 0.0 | 1.5 |
| 504.6 | A′ | 0.9 | 1.4 | 5.4 | 0.0 | 0.6 | 0.0 |
| 508.0 | A′ | 51.1 | 3.6 | 6.0 | 0.0 | 6.0 | 0.0 |
| 510.0 | A″ | 0.0 | 0.0 | 0.0 | 0.9 | 0.0 | 0.1 |
| 540.9 | A′ | 0.4 | 30.4 | 1.2 | 0.0 | 2.1 | 0.0 |
| 541.2 | A″ | 0.0 | 0.0 | 0.0 | 0.8 | 0.0 | 0.0 |
| 560.1 | A′ | 7.9 | 0.1 | 0.4 | 0.0 | 1.7 | 0.0 |
| 561.2 | A″ | 0.0 | 0.0 | 0.0 | 0.3 | 0.0 | 1.3 |
| 732.9 | A′ | 32.4 | 1.4 | 14.3 | 0.0 | 0.2 | 0.0 |
| 735.1 | A″ | 0.0 | 0.0 | 0.0 | 1.2 | 0.0 | 1.4 |
| 753.8 | A′ | 1.2 | 1.7 | 0.6 | 0.0 | 3.6 | 0.0 |
| 753.9 | A″ | 0.0 | 0.0 | 0.0 | 0.4 | 0.0 | 0.9 |
| 760.9 | A′ | 0.2 | 4.3 | 0.0 | 0.0 | 0.2 | 0.0 |
| 761.0 | A″ | 0.0 | 0.0 | 0.0 | 11.4 | 0.0 | 4.7 |
| 798.2 | A″ | 0.0 | 0.0 | 0.0 | 13.7 | 0.0 | 3.3 |
| 798.3 | A′ | 2.5 | 0.1 | 15.1 | 0.0 | 1.8 | 0.0 |
| 804.6 | A′ | 0.6 | 31.2 | 28.9 | 0.0 | 50.5 | 0.0 |
| 812.2 | A″ | 0.0 | 0.0 | 0.0 | 0.2 | 0.0 | 0.0 |
| 814.0 | A′ | 3.1 | 0.2 | 13.4 | 0.0 | 14.0 | 0.0 |
| 817.5 | A″ | 0.0 | 0.0 | 0.0 | 0.0 | 0.0 | 2.6 |
| 820.8 | A′ | 7.3 | 4.5 | 3.2 | 0.0 | 0.3 | 0.0 |
| 823.6 | A″ | 0.0 | 0.0 | 0.0 | 4.1 | 0.0 | 0.9 |
| 854.8 | A″ | 0.0 | 0.0 | 0.0 | 8.4 | 0.0 | 7.2 |
| 857.5 | A′ | 98.5 | 100.0 | 32.6 | 0.0 | 1.2 | 0.0 |
| 866.0 | A″ | 0.0 | 0.0 | 0.0 | 9.7 | 0.0 | 1.9 |
| 871.8 | A′ | 49.8 | 0.0 | 1.7 | 0.0 | 6.4 | 0.0 |
| 885.3 | A′ | 32.8 | 0.8 | 7.8 | 0.0 | 4.2 | 0.0 |
| 892.6 | A′ | 15.1 | 1.4 | 0.2 | 0.0 | 30.0 | 0.0 |
| 899.0 | A″ | 0.0 | 0.0 | 0.0 | 0.1 | 0.0 | 0.1 |
| 905.1 | A′ | 16.2 | 17.0 | 0.9 | 0.0 | 4.1 | 0.0 |
| 906.4 | A″ | 0.0 | 0.0 | 0.0 | 0.5 | 0.0 | 2.7 |
| 921.8 | A″ | 0.0 | 0.0 | 0.0 | 0.3 | 0.0 | 0.3 |
| 927.5 | A′ | 0.6 | 25.4 | 0.8 | 0.0 | 0.4 | 0.0 |
| 932.4 | A″ | 0.0 | 0.0 | 0.0 | 0.1 | 0.0 | 1.1 |
| 936.8 | A′ | 3.6 | 8.3 | 0.7 | 0.0 | 0.0 | 0.0 |
| 953.2 | A″ | 0.0 | 0.0 | 0.0 | 2.0 | 0.0 | 0.0 |
| 963.2 | A′ | 0.9 | 8.2 | 4.4 | 0.0 | 1.4 | 0.0 |
| 978.3 | A″ | 0.0 | 0.0 | 0.0 | 0.2 | 0.0 | 0.1 |
| 983.4 | A′ | 63.4 | 31.9 | 84.1 | 0.0 | 0.1 | 0.0 |
| 999.2 | A″ | 0.0 | 0.0 | 0.0 | 4.1 | 0.0 | 3.3 |
| 1009.4 | A″ | 0.0 | 0.0 | 0.0 | 1.1 | 0.0 | 1.0 |
| 1010.1 | A′ | 44.9 | 21.4 | 72.8 | 0.0 | 0.7 | 0.0 |
| 1032.0 | A′ | 0.8 | 6.3 | 2.0 | 0.0 | 0.1 | 0.0 |
| 1034.7 | A″ | 0.0 | 0.0 | 0.0 | 0.7 | 0.0 | 0.6 |

The polar modes' values are for transverse waves, and a geometry that makes a longitudinal or an oblique wave would shift them.

The Raman tensors are static ones, which hold for a laser well below the crystal's electronic transitions. On its k-mesh, r²SCAN+rVV10+U gives 1.53 eV for both the gap and the smallest direct gap. The HSE06 run for the field gives a gap of 3.34 eV on its own mesh. The laser's 2.33 eV lies within the range of these gaps, so the light may be absorbed, and the scattering may be resonant or nearly so.

These gaps are only a guide to where absorption starts, since semilocal functionals tend to make gaps too small, a k-mesh can miss the band edges, and excitons are left out. The modes' frequencies and symmetries don't depend on the laser, but the strengths are those of scattering far from resonance, and a spectrum measured with this laser may have different ones.

A band gap doesn't give the energies of any transitions within the f shell of Eu, which can lie below it. One near the laser's energy could change the lines' strengths.

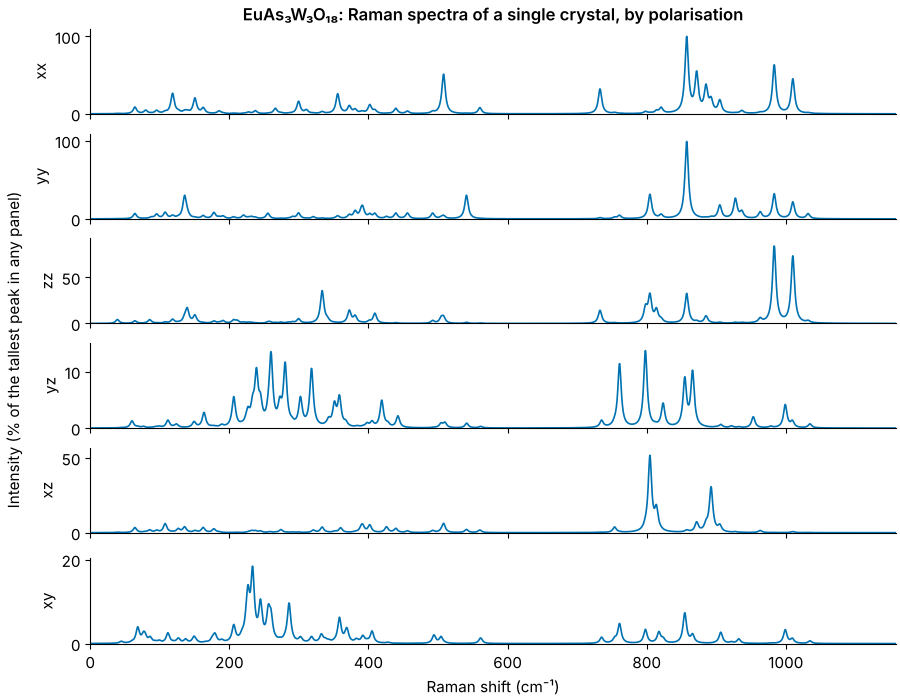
The Raman spectra of a single crystal of polymorph S1 of EuAs3W3O18 at 532 nm and 300 K, with resonance left out. Each panel's two letters are the Cartesian axes along which the incoming and the scattered light are polarised, and each has its own scale. Lines are drawn 6 cm⁻¹ wide.
